# The vibrations of NaInAgHgO2

The nominal charges in NaInAgHgO2 are Na +1, In +1, Ag +1, Hg +1 and O -2. These are the harmonic vibrations of its low states, in a learned interatomic potential.

## S1, at 0.0 meV/atom

Harmonic phonons, in a supercell of 108 atoms: the mean frequency is 6.76 THz and the highest 17.22 THz.
This small supercell only interpolates most wave vectors, so imaginary modes in it are weak evidence of instability. They came out at q = (0, 0.5, 0), 0.35i THz (its cell is too large to follow).
The zero-point energy is 42.0 meV/atom. The vibrational free energy is -13.2 meV/atom at 300 K and -309.8 at 900 K, with entropies of 3.92 and 7.04 k per atom.

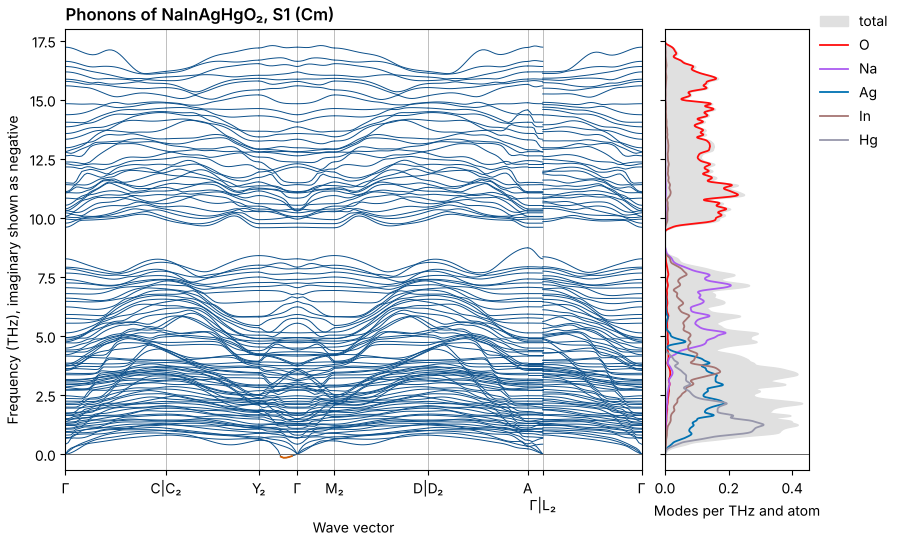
The phonon dispersion of S1, the lowest state, and its density of states by element, from finite displacements in a supercell of 864 atoms in the learned potential, with no splitting of longitudinal and transverse optical modes at Γ. A branch dips to 0.16i THz, but only where it is interpolated: at the wave vectors that the supercell holds, none is imaginary. The search's smaller supercell had given 0.35i THz at q = (0, 0.5, 0), which this one doesn't bear out. The top tenth of the frequency range, which ends near 17.3 THz, is 95% O by kinetic energy, and the lowest 15% of the modes are 67% Hg and 28% Ag.

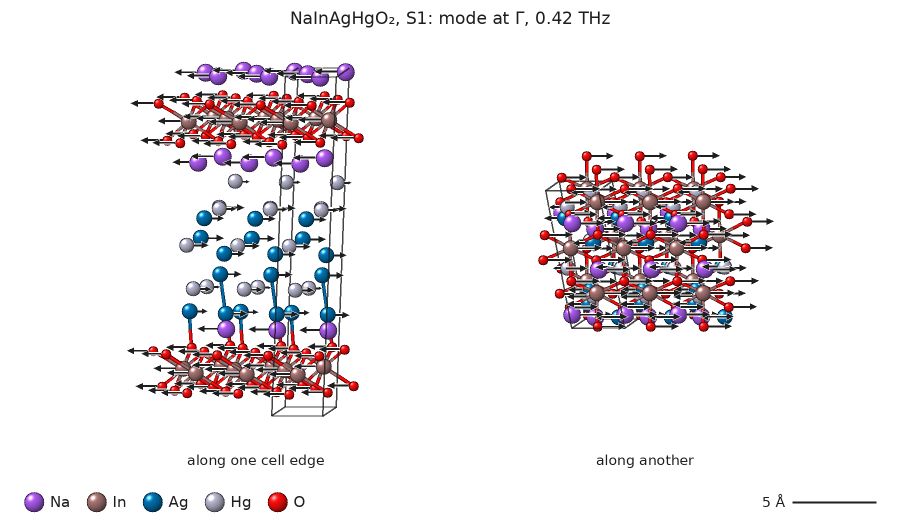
The lowest optical mode at Γ, in S1: 0.42 THz (14 cm⁻¹). By kinetic energy it is 43% In, 23% Hg, 15% Ag and 12% O. The arrows give the atoms' displacements, much enlarged and seen along two edges of the cell. Those under 15% of the largest are left out.

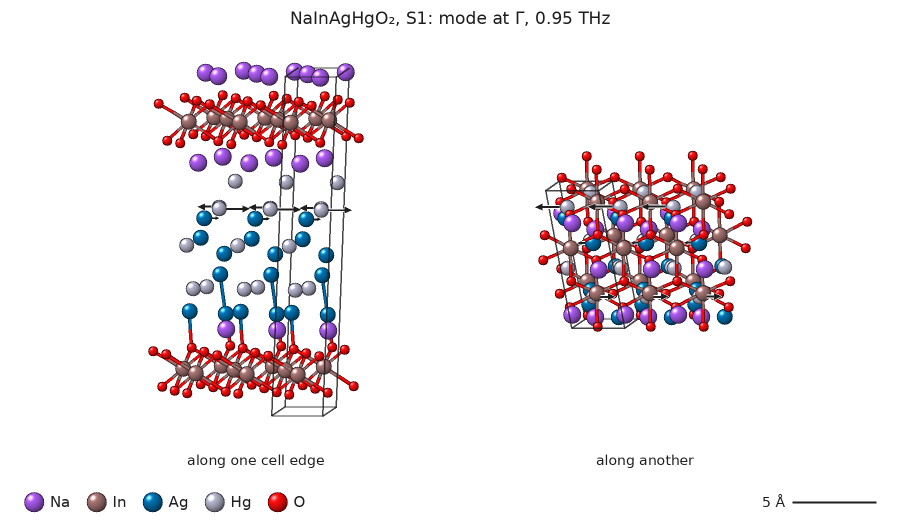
The mode at Γ in which Hg carries most of the motion, in S1: 0.95 THz (32 cm⁻¹). By kinetic energy it is 94% Hg. The arrows give the atoms' displacements, much enlarged and seen along two edges of the cell. Those under 15% of the largest are left out.

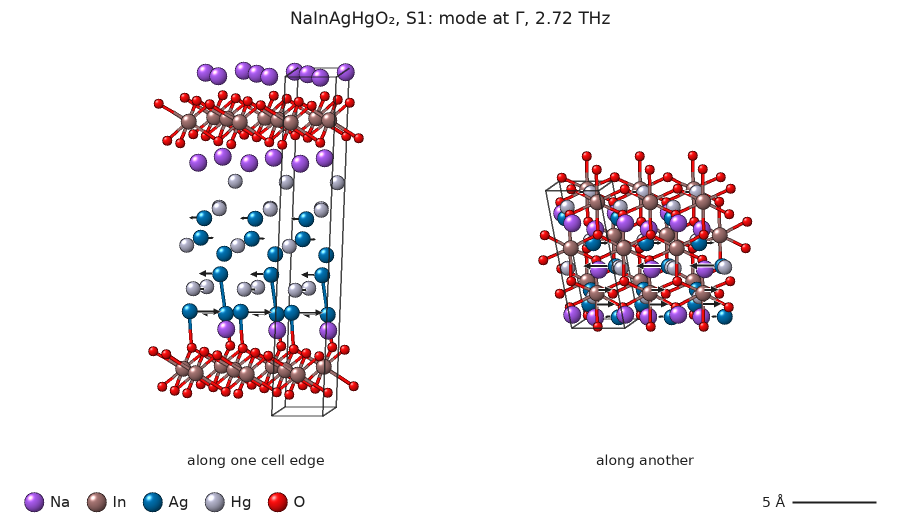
The mode at Γ in which Ag carries most of the motion, in S1: 2.72 THz (91 cm⁻¹). By kinetic energy it is 93% Ag. The arrows give the atoms' displacements, much enlarged and seen along two edges of the cell. Those under 15% of the largest are left out.

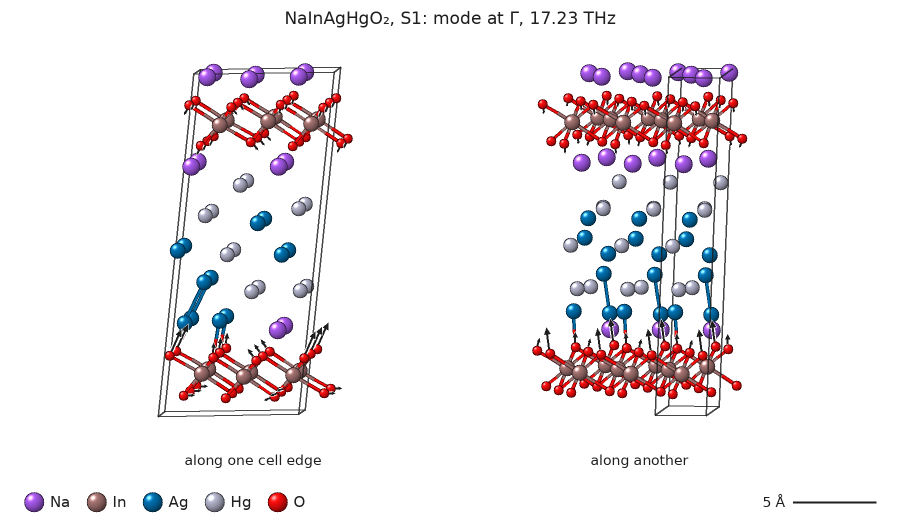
The highest mode at Γ, in S1: 17.23 THz (575 cm⁻¹). By kinetic energy it is 92% O. The arrows give the atoms' displacements, much enlarged and seen along two edges of the cell. Those under 15% of the largest are left out.

## S117, at +4.6 meV/atom

Harmonic phonons, in a supercell of 144 atoms: the mean frequency is 6.79 THz and the highest 17.73 THz.
At Γ, in THz: 0.00 0.00 0.00 0.62 0.66 0.69 0.75 0.76 1.01 1.10 1.35 1.36 1.40 1.40 1.57 1.63 1.70 1.77 1.99 2.23 2.43 2.55 2.61 2.84 2.89 3.09 3.58 3.88 3.99 4.00 4.01 4.08 4.08 4.26 4.36 4.55 4.55 4.68 5.13 5.34 5.82 6.51 7.11 7.44 7.46 7.92 8.24 8.39 9.81 9.85 9.98 10.00 10.06 10.34 10.84 10.86 11.04 11.58 11.61 11.73 12.51 12.55 12.65 13.08 13.24 14.53 15.28 15.36 15.96 16.13 16.17 17.73
At the few wave vectors tested for instability, no mode lies below 0.3i THz.
The zero-point energy is 42.1 meV/atom. The vibrational free energy is -14.9 meV/atom at 300 K and -315.2 at 900 K, with entropies of 4.00 and 7.11 k per atom.

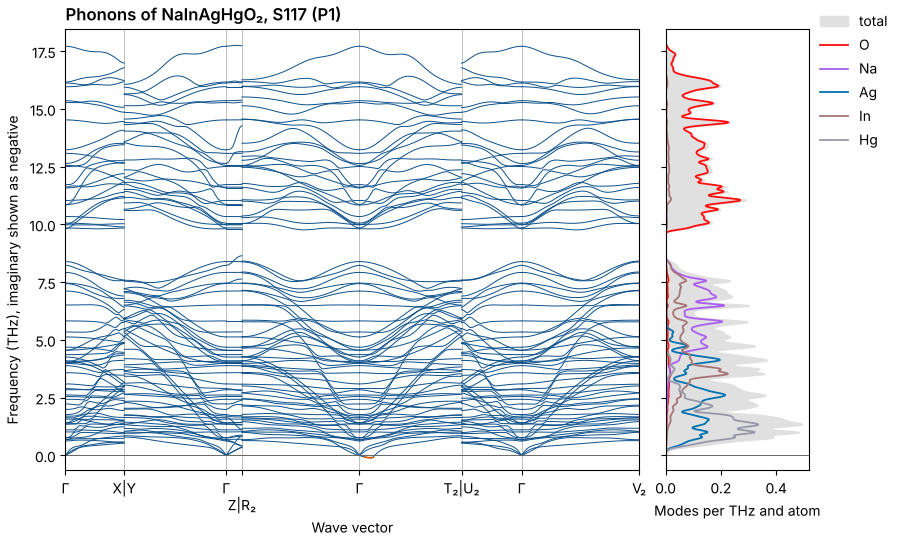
The phonon dispersion of S117, at +4.6 meV/atom, and its density of states by element, from finite displacements in a supercell of 1152 atoms in the learned potential, with no splitting of longitudinal and transverse optical modes at Γ. A branch dips to 0.10i THz, but only where it is interpolated: at the wave vectors that the supercell holds, none is imaginary. The top tenth of the frequency range, which ends near 17.8 THz, is 95% O by kinetic energy, and the lowest 15% of the modes are 65% Hg and 31% Ag.

## S152, at +5.1 meV/atom

Harmonic phonons, in a supercell of 192 atoms: the mean frequency is 6.79 THz and the highest 17.50 THz.
At the few wave vectors tested for instability, no mode lies below 0.3i THz.
The zero-point energy is 42.1 meV/atom. The vibrational free energy is -14.1 meV/atom at 300 K and -312.7 at 900 K, with entropies of 3.96 and 7.08 k per atom.

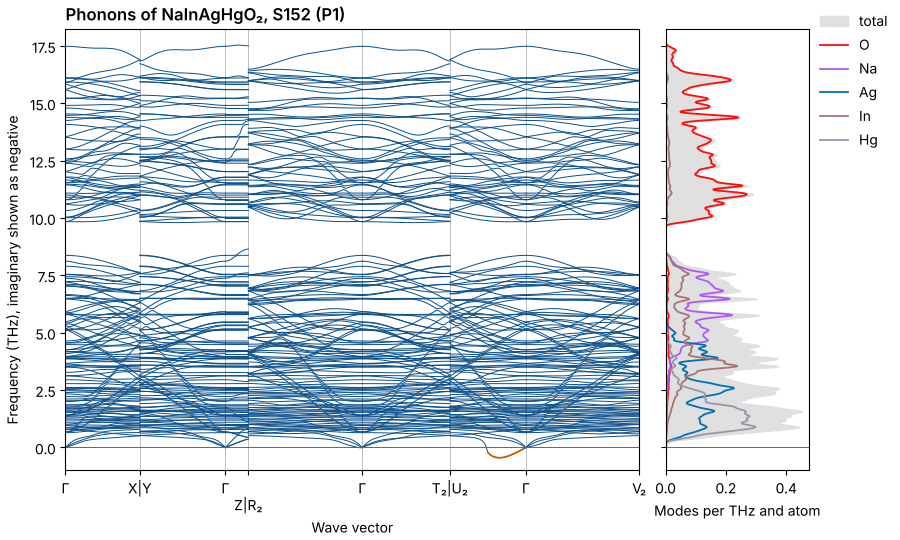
The phonon dispersion of S152, at +5.1 meV/atom, and its density of states by element, from finite displacements in a supercell of 1536 atoms in the learned potential, with no splitting of longitudinal and transverse optical modes at Γ. A branch dips to 0.45i THz, but only where it is interpolated: at the wave vectors that the supercell holds, none is imaginary. The top tenth of the frequency range, which ends near 17.5 THz, is 95% O by kinetic energy, and the lowest 15% of the modes are 65% Hg and 31% Ag.
